# Isotope shifts of the vibrations: MnSn4HN3, polymorph F1

The nominal charges in MnSn4HN3 are Mn +2, Sn +2, H -1 and N -3.

The state of this polymorph that was run is F1-1.

The modes are from r²SCAN+rVV10 with a Hubbard U of 5.25 eV on Mn, in our DFT code. The log of the vibrations tells of the spins and the U.

Changing an isotope changes the masses and leaves the force constants alone, so the shifts show which atoms each line belongs to. The dynamical matrix was built again from the force constants that were calculated for the vibrations at Γ, with each of the elements below in turn given another mass, and modes were paired by the overlap of their eigenvectors. A star marks a pair whose squared overlap is under 0.7, where the new mass mixes neighbouring modes and the shift means little. The masses are physical constants.

| Element | Usual mass (amu) | Substituted mass (amu) |
| --- | --- | --- |
| H | 1.008 | 2.014 |
| N | 14.007 | 15.000 |
| Sn | 118.710 | 123.905 |

| cm⁻¹ | Symmetry | H's share (%), and shift with ²H (cm⁻¹) | N's share (%), and shift with ¹⁵N (cm⁻¹) | Sn's share (%), and shift with ¹²⁴Sn (cm⁻¹) |
| --- | --- | --- | --- | --- |
| 53.3 | A″ | 0, -0.06 | 4, -0.08 | 91, -1.03 |
| 66.5 | A″ | 0, 0.00 | 2, -0.05 | 92, -1.30 |
| 72.7 | A′ | 0, -0.02 | 3, -0.08 | 91, -1.40 |
| 79.7 | A″ | 0, -0.06 | 7, -0.19 | 92, -1.56 |
| 81.3 | A′ | 0, -0.09 | 5, -0.13 | 93, -1.61 |
| 120.7 | A′ | 0, -0.17 | 3, -0.15 | 88, -2.27 |
| 123.6 | A″ | 0, -0.01 | 11, -0.48 | 24, -0.61 |
| 125.8 | A′ | 0, -0.01 | 3, -0.15 | 91, -2.43 |
| 153.0 | A′ | 1, -0.41 | 5, -0.25 | 74, -2.45 |
| 170.8 | A′ | 1, -0.52 | 8, -0.50 | 74, -2.67 |
| 199.3 | A′ | 0, -0.36 | 4, -0.30 | 63, -2.63 |
| 234.7 | A′ | 0, -0.18 | 3, -0.22 | 31, -1.52 |
| 367.2 | A′ | 7, -13.44 | 75, -9.27 | 6, -0.48 |
| 417.1 | A″ | 0, -1.19 | 85, -11.90 | 1, -0.07 |
| 459.2 | A′ | 0, -1.70 | 90, -13.91 | 7, -0.68 |
| 465.1 | A″ | 0, 0.70 | 92, -14.34 | 8, -0.79 |
| 472.2 | A″ | 4, -15.42 | 86, -13.70 | 9, -0.92 |
| 495.1 | A′ | 0, -0.36 | 92, -15.26 | 4, -0.36 |
| 517.1 | A′ | 3, -15.48 | 91, -15.83 | 4, -0.39 |
| 536.1 | A′ | 3, -7.12 | 94, -17.01 | 3, -0.30 |
| 620.6 | A′ | 1, -6.14 | 93, -19.52 | 6, -0.76 |
| 854.0 | A′ | 90, -201.80 | 9, -2.59 | 0, -0.05 |
| 926.8 | A″ | 94, -246.15 | 6, -1.71 | 0, 0.00 |
| 3314.2 | A′ | 93, -893.86 | 7, -7.14 | 0, 0.00 |

For a small change of mass, or a mode that the element dominates, and unless the mode mixes with a near one of its own symmetry, a shift is close to ω[√(1 − s(1 − m/m′)) − 1], where m and m′ are the two masses and s is the element's share of the kinetic energy. That is exact for a diatomic molecule, and for any mode to first order in the change of mass. For the mode at 3314 cm⁻¹ (A′) with ²H that is 3314.2 × [√(1 − 0.935 × 0.4995) − 1] = -894.69 cm⁻¹, against -893.86 from the whole matrix. The shifts are harmonic, and leave out the change of volume and the disorder of a mixture of isotopes.

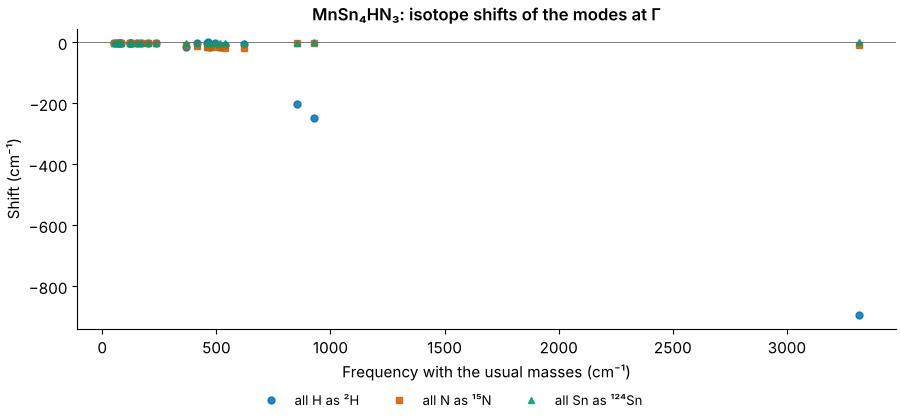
How far each real mode at Γ of polymorph F1 of MnSn4HN3 moves when all atoms of one element are given another isotope's mass.
